# Native point defects: Zn3Ga8Co, polymorph F2

Zn3Ga8Co is treated as an alloy, with no charges.

## The set-up

The host is state F2-2, which belongs to polymorph F2. Its space group is P-1, with 24 atoms in its smallest cell. Only one of the polymorph's orderings was used, and it stands for orderings with 2% of the weight at 300 K.

Each defect is put in a supercell of 72 atoms, whose edges are 10.75, 10.76 and 11.69 Å and whose angles are 97.5°, 82.7° and 63.7°. A defect lies 10.75 Å from its nearest image. The supercell's vectors are the rows (1, −1, 0), (2, 1, 0) and (0, 0, 1) in the small cell's. The cell is held at the perfect crystal's size and shape, as suits a dilute defect, and all the atoms move, with no symmetry imposed.

The energies are from VASP in r²SCAN+rVV10, with plane waves to 330 eV and lighter PAW datasets than the crystal's own relaxation had, as is usual for supercells. The supercell's k-mesh is 3×3×2, with a Gaussian smearing of 0.1 eV. The atoms are relaxed on it. A mesh with one more point along each axis then gives the energies that are used, and the difference measures their error. VASP's output for the small cell, with these settings, ended as follows.

```
       N       E                     dE             d eps       ncg     rms          rms(c)
...
DAV:   6    -0.255116806807E+03   -0.11325E-01   -0.89397E-02 23031   0.200E+00    0.970E-01
DAV:   7    -0.255117036765E+03   -0.22996E-03   -0.21836E-02 20565   0.143E+00    0.772E-01
DAV:   8    -0.255114031973E+03    0.30048E-02   -0.67433E-03 26631   0.109E+00    0.401E-01
DAV:   9    -0.255113261247E+03    0.77073E-03   -0.41176E-03 30663   0.368E-01    0.136E-01
DAV:  10    -0.255113277652E+03   -0.16405E-04   -0.62118E-04 20448   0.162E-01    0.111E-01
DAV:  11    -0.255113175857E+03    0.10180E-03   -0.14321E-04 20826   0.255E-01    0.520E-02
DAV:  12    -0.255113149820E+03    0.26037E-04   -0.10995E-04 22347   0.579E-02    0.105E-02
DAV:  13    -0.255113145325E+03    0.44947E-05   -0.16679E-05 11358   0.472E-02
   1 F= -.25511315E+03 E0= -.25509979E+03  d E =-.267178E-01

  free  energy   TOTEN  =      -255.11314532 eV
  energy  without entropy=     -255.08642756  energy(sigma->0) =     -255.09978644
```

The perfect supercell's runs took 79 min of wall time on 60 CPU cores. VASP's last iterations for it, and its energy in eV, were these.

```
       N       E                     dE             d eps       ncg     rms          rms(c)
...
DAV:   5    -0.765293775903E+03   -0.13446E-01   -0.93960E-02 10770   0.150E+00    0.109E+00
DAV:   6    -0.765286810094E+03    0.69658E-02   -0.40501E-02 12894   0.958E-01    0.304E-01
DAV:   7    -0.765288521476E+03   -0.17114E-02   -0.13951E-02 10410   0.455E-01    0.181E-01
DAV:   8    -0.765289071285E+03   -0.54981E-03   -0.46864E-03 10365   0.388E-01    0.252E-01
DAV:   9    -0.765288598802E+03    0.47248E-03   -0.14315E-03  6936   0.203E-01    0.651E-02
DAV:  10    -0.765288655496E+03   -0.56694E-04   -0.57965E-04  7152   0.180E-01
   1 F= -.76528866E+03 E0= -.76524649E+03  d E =-.843336E-01

  free  energy   TOTEN  =      -765.28865550 eV
  energy  without entropy=     -765.20432194  energy(sigma->0) =     -765.24648872
```

With the second sampling of k, which measures the error of the first, it gave this.

```
   1 F= -.76539500E+03 E0= -.76535429E+03  d E =-.814331E-01
```

With these settings the largest force in the small cell was 0.032 eV/Å, so its atoms were relaxed again, which left 0.079 eV/Å on a 6×6×3 mesh. All the work on the small cell took 6 min of wall time on 60 CPU cores. The perfect supercell's energy is −765.2465 eV, or −10.6284 eV per atom, against −255.0998/24 = −10.6292 from the small cell on that mesh. On the denser mesh the supercell's is −765.3543 eV, which is the one that the defects are compared with. The runs have no spin.

A defect's formation energy is

E_f = E_defect − E_perfect − Σ n_i μ_i,

where n_i atoms of element i are added from a reservoir at the chemical potential μ_i. With no gap to speak of in these runs, the electrons screen any charge, so only neutral cells are needed.

## The chemical potentials

The potentials must add up to the crystal's energy, and mustn't be so high that another phase would grow instead. From the competing phases that the structure search had relaxed in its learned potential, those that bound this region were picked, with the pure elements, and calculated with the supercells' settings. Each takes the form that that potential puts lowest at 0 K, or a nearly equal one, so molecular elements are solids or lone molecules with no thermal energy. A phase whose cell had already been relaxed in DFT, for the crystal's stability, keeps that cell, and only its atoms move.

VASP's last line for each phase is this, with the cell that it's for.

```
Co4Ga12         1 F= -.18789218E+03 E0= -.18788485E+03  d E =-.146779E-01
Co4Zn1Ga11      1 F= -.18541043E+03 E0= -.18539662E+03  d E =-.276069E-01  mag=     0.1425
Co4Ga10Zn2      1 F= -.18292731E+03 E0= -.18291799E+03  d E =-.186464E-01  mag=     1.7673
Co2             1 F= -.26035233E+02 E0= -.26031341E+02  d E =-.778465E-02  mag=     3.3784
Ga4             1 F= -.44131000E+02 E0= -.44128874E+02  d E =-.425191E-02
Zn2             1 F= -.17116649E+02 E0= -.17116188E+02  d E =-.922897E-03
Zn2Ga2          1 F= -.38997133E+02 E0= -.38993623E+02  d E =-.701910E-02
```

A phase's energy is its E0 over its atoms, and its formation energy is that less the pure elements' in the same proportions. For the crystal that is −10.6292 − (0.0833 × (−13.0157) + 0.2500 × (−8.5581) + 0.6667 × (−11.0322)) = −0.050 eV per atom.

| Phase | Space group | Energy (eV/atom) | Formation energy (eV/atom) | In the learned potential | Source | Wall time |
|---|---|---|---|---|---|---|
| Ga₃Co | P4_2/mnm | −11.7428 | −0.215 | −0.298 | DFT | 2 min on 60 CPU cores, with the cell held |
| ZnGa₁₁Co₄ | P2/m | −11.5873 | −0.214 | −0.300 | DFT | 12 min on 60 CPU cores, with the cell held |
| ZnGa₅Co₂ | P4_2/m | −11.4324 | −0.214 | −0.300 | DFT | 19 min on 60 CPU cores, with the cell's relaxation |
| Co | P6_3/mmc | −13.0157 | 0.000 | 0.000 | DFT | 4 min on 16 CPU cores, with the cell's relaxation |
| Ga | Cmce | −11.0322 | 0.000 | 0.000 | DFT | 4 min on 16 CPU cores, with the cell's relaxation |
| Zn | P6_3/mmc | −8.5581 | 0.000 | 0.000 | DFT | 2 min on 16 CPU cores, with the cell's relaxation |
| ZnGa | Cmcm | −9.7484 | 0.047 | −0.001 | DFT | 2 min on 16 CPU cores, with the cell held |
| Zn₃Ga₈Co | P-1 | −10.6292 | −0.050 |  | DFT |  |

With these settings the crystal lies 21 meV per atom above a mixture of Ga₃Co, Ga and Zn, so no chemical potentials make it stable. A choice has to be made, and the one made here is to raise every other phase by those 21 meV per atom. The crystal then just touches that mixture, and the potentials can move only as far as the mixture's own can. This describes a metastable crystal that is kept from splitting, and a potential can exceed its pure element's by that much.

Writing Δμ for a potential less the pure element's, the crystal requires 0.0833 Δμ(Co) + 0.2500 Δμ(Zn) + 0.6667 Δμ(Ga) = −0.050 eV. The region's corners are these, in eV.

| Δμ(Co) | Δμ(Zn) | Δμ(Ga) | Phases that it touches |
|---|---|---|---|
| −0.84 | 0.02 | 0.02 | Ga₃Co, ZnGa₁₁Co₄, ZnGa₅Co₂, Ga, Zn |

So the neighbouring phases leave the potentials no room, and there is only one condition, fixed by those rival phases.

## Choosing each defect's site

The small cell has 13 distinct sites. Its vectors are (6.089, 0.001, −0.003), (−3.040, 5.670, 0.002) and (−0.027, −2.858, 11.337) Å.

| Site | Fractional coordinates | In the small cell | Nearest atom (Å) |
|---|---|---|---|
| Co1 | 0.789 0.574 0.154 | 2 |  |
| Zn1 | 0.142 0.290 0.623 | 2 |  |
| Zn2 | 0.607 0.625 0.747 | 2 |  |
| Zn3 | 0.788 0.504 0.556 | 2 |  |
| Ga1 | 0.644 0.820 0.561 | 2 |  |
| Ga2 | 0.035 0.644 0.762 | 2 |  |
| Ga3 | 0.228 0.872 0.568 | 2 |  |
| Ga4 | 0.225 0.865 0.239 | 2 |  |
| Ga5 | 0.621 0.845 0.228 | 2 |  |
| Ga6 | 0.997 0.983 0.101 | 2 |  |
| Ga7 | 0.461 0.863 0.905 | 2 |  |
| Ga8 | 0.000 0.500 0.000 | 1 |  |
| Ga9 | 0.500 0.500 0.000 | 1 |  |

No interstitial was tried. Every vacancy and antisite was first relaxed, shaken and neutral, in the potential PET-MAD, with the far atoms held, and the lowest site of each kind went on to DFT. The table gives the energy that it returned for each, in eV, with a star where the relaxation hadn't ended. The perfect supercell's was −240.625.

| Defect | Sites | Chosen |
|---|---|---|
| Co vacancy | Co1 −230.831 | Co1 |
| Co-on-Zn antisite | Zn1 −246.573; Zn2 −246.783; Zn3 −247.194 | Zn3 |
| Co-on-Ga antisite | Ga1 −244.930; Ga2 −244.596; Ga3 −244.842; Ga4 −244.702; Ga5 −244.799; Ga6 −244.507; Ga7 −244.295; Ga8 −243.460; Ga9 −243.704* | Ga1 |
| Zn vacancy | Zn1 −238.681; Zn2 −238.510; Zn3 −238.990 | Zn3 |
| Zn-on-Co antisite | Co1 −231.715 | Co1 |
| Zn-on-Ga antisite | Ga1 −238.605; Ga2 −238.601; Ga3 −238.633; Ga4 −238.575; Ga5 −238.589; Ga6 −238.521; Ga7 −238.545; Ga8 −238.569; Ga9 −238.594 | Ga3 |
| Ga vacancy | Ga1 −236.877; Ga2 −236.393; Ga3 −236.869*; Ga4 −236.400; Ga5 −236.415; Ga6 −236.253; Ga7 −236.278; Ga8 −235.953; Ga9 −236.013 | Ga1 |
| Ga-on-Co antisite | Co1 −233.144 | Co1 |
| Ga-on-Zn antisite | Zn1 −242.477; Zn2 −242.548; Zn3 −242.484 | Zn2 |

Together these 39 relaxations took 1 min of wall time on 60 CPU cores.

## The defects, one by one

Each energy's error bar adds these in quadrature, in this order: its change with the second sampling of k, and the energy that the optimiser still expected to gain, or that of the last three steps where a large force was left. The sum goes up to the next 0.01 eV, unless it's within 0.003 eV of the one below, and is never under 0.01 eV. In VASP's lines F is the free energy and E0 the energy without smearing, which is the one used, and the count of steps starts again whenever the program did.

### The Co vacancy, on site Co1

#### Charge 0

VASP printed this energy after each step of the relaxation, in eV, and then these last iterations.

```
   1 F= -.75028639E+03 E0= -.75024162E+03  d E =-.895279E-01
   1 F= -.75034554E+03 E0= -.75030116E+03  d E =-.750346E+03
   2 F= -.75037027E+03 E0= -.75032620E+03  d E =-.750370E+03
   3 F= -.75037561E+03 E0= -.75033151E+03  d E =-.750376E+03
   4 F= -.75037269E+03 E0= -.75032876E+03  d E =-.750373E+03
   5 F= -.75038070E+03 E0= -.75033675E+03  d E =-.750381E+03
   6 F= -.75038220E+03 E0= -.75033831E+03  d E =-.750382E+03
   1 F= -.75038357E+03 E0= -.75033972E+03  d E =-.877094E-01

       N       E                     dE             d eps       ncg     rms          rms(c)
...
DAV:   4    -0.750382946222E+03    0.45893E-02   -0.14806E-02 10854   0.814E-01    0.206E-01
DAV:   5    -0.750384328640E+03   -0.13824E-02   -0.86420E-03 10071   0.431E-01    0.365E-01
DAV:   6    -0.750383459844E+03    0.86880E-03   -0.46443E-03  8982   0.303E-01    0.876E-02
DAV:   7    -0.750383680189E+03   -0.22035E-03   -0.15986E-03  7065   0.174E-01    0.139E-01
DAV:   8    -0.750383534016E+03    0.14617E-03   -0.57686E-04  6714   0.159E-01    0.295E-02
DAV:   9    -0.750383572226E+03   -0.38210E-04   -0.30036E-04  5796   0.106E-01
   1 F= -.75038357E+03 E0= -.75033972E+03  d E =-.877094E-01

  free  energy   TOTEN  =      -750.38357223 eV
  energy  without entropy=     -750.29586284  energy(sigma->0) =     -750.33971753
```

It started from PET-MAD's structure, slightly shaken. In 8 steps F fell by 0.10 eV, E0 ended at −750.3397 eV, and the largest force ended at 0.015 eV/Å. The relaxation and the second sampling of k took 28 min of wall time on 60 CPU cores.

Its atoms are Co 1 to 5, Zn 6 to 23 and Ga 24 to 71. These are the relaxed atoms nearest to the defect, and any others that moved far.

| Atom | From the defect (Å) | Offset x, y, z (Å) | Moved (Å) |
|---|---|---|---|
| Ga51 | 2.17 | 1.38 0.10 −1.68 | 0.17 |
| Ga37 | 2.20 | −1.38 0.06 −1.71 | 0.16 |
| Ga36 | 2.27 | −0.15 −2.16 −0.69 | 0.17 |
| Ga30 | 2.27 | −1.80 1.19 0.70 | 0.19 |
| Ga43 | 2.33 | 1.74 1.31 0.82 | 0.17 |
| Ga28 | 2.38 | 1.68 −1.40 0.94 | 0.10 |
| Zn9 | 2.46 | 0.02 0.16 2.45 | 0.07 |
| Ga32 | 2.53 | −0.01 2.44 −0.65 | 0.06 |
| Zn11 | 2.53 | −1.78 −1.41 1.12 | 0.06 |
| Ga45 | 4.19 | −1.77 2.31 3.02 | 0.14 |
| Ga65 | 4.34 | 0.19 −3.30 −2.81 | 0.02 |
| Ga63 | 4.36 | 1.61 2.58 3.14 | 0.11 |
| Ga66 | 4.39 | −0.03 3.27 −2.92 | 0.03 |
| Ga48 | 4.41 | −3.02 −3.16 −0.62 | 0.04 |

E_defect − E_perfect = −750.3397 − (−765.2465) = 14.907 eV.

With the second sampling of k the same atoms gave this.

```
   1 F= -.75050851E+03 E0= -.75046251E+03  d E =-.919901E-01
```

There the difference is −750.4625 − (−765.3543) = 14.892 eV, which is the one used, as that mesh is denser. The error bar is √(0.015² + 0.000²), which is rounded to 0.02 eV.

Against the pure elements, E_f = 14.892 + (−13.016) = 1.88 ± 0.02 eV. It becomes 1.88 + (−0.84) = 1.04 eV when fixed by the rival phases.

### The Co-on-Zn antisite, on site Zn3

#### Charge 0

VASP printed this energy after each step of the relaxation, in eV, and then these last iterations.

```
   1 F= -.76970412E+03 E0= -.76965285E+03  d E =-.102537E+00
   1 F= -.76979864E+03 E0= -.76974789E+03  d E =-.769799E+03
   2 F= -.76984229E+03 E0= -.76979222E+03  d E =-.769842E+03
   3 F= -.76985102E+03 E0= -.76980105E+03  d E =-.769851E+03
   4 F= -.76980746E+03 E0= -.76975922E+03  d E =-.769807E+03
   5 F= -.76986492E+03 E0= -.76981562E+03  d E =-.769865E+03
   6 F= -.76986825E+03 E0= -.76981925E+03  d E =-.769868E+03
   7 F= -.76986918E+03 E0= -.76982067E+03  d E =-.769869E+03
   8 F= -.76987339E+03 E0= -.76982471E+03  d E =-.769873E+03
   9 F= -.76984697E+03 E0= -.76979748E+03  d E =-.769847E+03
  10 F= -.76987603E+03 E0= -.76982725E+03  d E =-.769876E+03
  11 F= -.76987712E+03 E0= -.76982842E+03  d E =-.769877E+03
  12 F= -.76986543E+03 E0= -.76981713E+03  d E =-.769865E+03
  13 F= -.76987762E+03 E0= -.76982911E+03  d E =-.769878E+03
  14 F= -.76987862E+03 E0= -.76983007E+03  d E =-.769879E+03
   1 F= -.76987789E+03 E0= -.76982922E+03  d E =-.973394E-01

       N       E                     dE             d eps       ncg     rms          rms(c)
...
DAV:   5    -0.769877654052E+03    0.70473E-02   -0.31574E-02 11577   0.736E-01    0.374E-01
DAV:   6    -0.769879038621E+03   -0.13846E-02   -0.13911E-02 10905   0.558E-01    0.481E-01
DAV:   7    -0.769877635992E+03    0.14026E-02   -0.54254E-03  7854   0.495E-01    0.136E-01
DAV:   8    -0.769878417162E+03   -0.78117E-03   -0.31475E-03  9960   0.287E-01    0.264E-01
DAV:   9    -0.769877876327E+03    0.54084E-03   -0.17749E-03  9018   0.223E-01    0.504E-02
DAV:  10    -0.769877889653E+03   -0.13326E-04   -0.48384E-04  6657   0.134E-01
   1 F= -.76987789E+03 E0= -.76982922E+03  d E =-.973394E-01

  free  energy   TOTEN  =      -769.87788965 eV
  energy  without entropy=     -769.78055027  energy(sigma->0) =     -769.82921996
```

It started from PET-MAD's structure, slightly shaken. In 16 steps F fell by 0.17 eV, E0 ended at −769.8292 eV, and the largest force ended at 0.045 eV/Å. The relaxation and the second sampling of k took 74 min of wall time on 60 CPU cores.

Its atoms are Co 1 to 7, Zn 8 to 24 and Ga 25 to 72. These are the relaxed atoms nearest to the defect, and any others that moved far.

| Atom | From the defect (Å) | Offset x, y, z (Å) | Moved (Å) |
|---|---|---|---|
| Co3 (the defect's) | 0.00 | 0.00 0.00 0.00 | 0.26 |
| Ga43 | 2.33 | 1.12 2.04 0.15 | 0.16 |
| Ga30 | 2.38 | 0.80 −1.82 −1.30 | 0.11 |
| Ga42 | 2.41 | 0.81 0.19 2.26 | 0.07 |
| Ga32 | 2.43 | −1.77 −1.19 −1.16 | 0.43 |
| Ga25 | 2.43 | −1.88 1.54 0.06 | 0.28 |
| Zn10 | 2.47 | −0.38 1.26 −2.09 | 0.39 |
| Zn17 | 2.63 | 2.25 0.33 −1.32 | 0.15 |
| Zn9 | 2.63 | −1.69 −0.14 2.01 | 0.27 |
| Zn13 | 2.85 | 2.44 −1.25 0.76 | 0.25 |
| Ga39 | 3.59 | 0.74 −2.70 2.24 | 0.08 |
| Ga29 | 3.96 | 1.31 −0.01 −3.74 | 0.17 |
| Ga59 | 4.00 | −1.84 −3.55 −0.03 | 0.21 |
| Zn8 | 4.04 | −3.67 −1.52 0.73 | 0.14 |

E_defect − E_perfect = −769.8292 − (−765.2465) = −4.583 eV.

With the second sampling of k the same atoms gave this.

```
   1 F= -.76993205E+03 E0= -.76988501E+03  d E =-.940945E-01
```

There the difference is −769.8850 − (−765.3543) = −4.531 eV, which is the one used, as that mesh is denser. The error bar is √(0.052² + 0.001²), which is rounded to 0.05 eV.

Against the pure elements, E_f = −4.531 − (−13.016) + (−8.558) = −0.07 ± 0.05 eV. It becomes −0.07 − (−0.84) + (0.02) = 0.79 eV when fixed by the rival phases.

### The Co-on-Ga antisite, on site Ga1

#### Charge 0

VASP printed this energy after each step of the relaxation, in eV, and then these last iterations.

```
   1 F= -.76682588E+03 E0= -.76677443E+03  d E =-.102906E+00
   1 F= -.76694544E+03 E0= -.76689483E+03  d E =-.766945E+03
   2 F= -.76699078E+03 E0= -.76694124E+03  d E =-.766991E+03
   3 F= -.76701569E+03 E0= -.76696594E+03  d E =-.767016E+03
   4 F= -.76695336E+03 E0= -.76690326E+03  d E =-.766953E+03
   5 F= -.76703124E+03 E0= -.76698143E+03  d E =-.767031E+03
   6 F= -.76703275E+03 E0= -.76698279E+03  d E =-.767033E+03
   7 F= -.76698724E+03 E0= -.76693756E+03  d E =-.766987E+03
   8 F= -.76703368E+03 E0= -.76698395E+03  d E =-.767034E+03
   9 F= -.76703870E+03 E0= -.76698911E+03  d E =-.767039E+03
  10 F= -.76693680E+03 E0= -.76688764E+03  d E =-.766937E+03
  11 F= -.76703859E+03 E0= -.76698907E+03  d E =-.767039E+03
  12 F= -.76704368E+03 E0= -.76699408E+03  d E =-.767044E+03
  13 F= -.76687300E+03 E0= -.76682339E+03  d E =-.766873E+03
  14 F= -.76703763E+03 E0= -.76698810E+03  d E =-.767038E+03
  15 F= -.76704446E+03 E0= -.76699482E+03  d E =-.767044E+03
  16 F= -.76679604E+03 E0= -.76674607E+03  d E =-.766796E+03
   1 F= -.76704465E+03 E0= -.76699502E+03  d E =-.992706E-01
   1 F= -.76701356E+03 E0= -.76696364E+03  d E =-.998426E-01
   1 F= -.76703759E+03 E0= -.76698772E+03  d E =-.997361E-01

       N       E                     dE             d eps       ncg     rms          rms(c)
...
DAV:   6    -0.767047790950E+03   -0.12857E-01   -0.68154E-02 11400   0.142E+00    0.130E+00
DAV:   7    -0.767036796497E+03    0.10994E-01   -0.38253E-02 13281   0.971E-01    0.355E-01
DAV:   8    -0.767039680542E+03   -0.28840E-02   -0.14777E-02 11355   0.708E-01    0.527E-01
DAV:   9    -0.767037602605E+03    0.20779E-02   -0.74271E-03 10974   0.414E-01    0.151E-01
DAV:  10    -0.767037573905E+03    0.28700E-04   -0.18079E-03  9321   0.292E-01    0.783E-02
DAV:  11    -0.767037590959E+03   -0.17053E-04   -0.63048E-04  6540   0.856E-02
   1 F= -.76703759E+03 E0= -.76698772E+03  d E =-.997361E-01

  free  energy   TOTEN  =      -767.03759096 eV
  energy  without entropy=     -766.93785486  energy(sigma->0) =     -766.98772291
```

It started from PET-MAD's structure, slightly shaken. In 20 steps F fell by 0.21 eV, E0 ended at −766.9877 eV, and the largest force ended at 0.171 eV/Å. The relaxation and the second sampling of k took 45 min of wall time on 60 CPU cores.

Its atoms are Co 1 to 7, Zn 8 to 25 and Ga 26 to 72. These are the relaxed atoms nearest to the defect, and any others that moved far.

| Atom | From the defect (Å) | Offset x, y, z (Å) | Moved (Å) |
|---|---|---|---|
| Co3 (the defect's) | 0.00 | 0.00 0.00 0.00 | 0.30 |
| Ga46 | 2.35 | −0.48 1.90 −1.29 | 0.33 |
| Ga27 | 2.41 | −2.36 0.40 0.30 | 0.68 |
| Ga55 | 2.42 | −0.39 1.17 2.08 | 0.22 |
| Zn10 | 2.43 | 1.36 −2.02 −0.01 | 0.39 |
| Zn11 | 2.43 | 1.08 −0.23 −2.17 | 0.34 |
| Zn12 | 2.47 | −1.58 −1.23 −1.45 | 0.45 |
| Zn9 | 2.58 | 0.09 −1.46 2.12 | 0.11 |
| Ga43 | 2.59 | 2.58 0.25 −0.02 | 0.54 |
| Zn20 | 2.82 | 1.32 2.41 0.63 | 0.16 |
| Zn8 | 3.26 | −1.65 −2.72 0.71 | 0.40 |
| Ga32 | 3.71 | −0.16 −3.38 −1.51 | 0.22 |
| Ga42 | 3.80 | 2.65 −1.44 2.31 | 0.07 |
| Ga31 | 4.02 | −0.48 1.24 −3.80 | 0.08 |
| Ga64 | 4.29 | 3.21 2.56 −1.28 | 0.30 |
| Zn22 | 4.51 | −4.27 −1.45 −0.04 | 0.36 |
| Ga62 | 4.85 | −3.23 −3.35 −1.37 | 0.32 |

E_defect − E_perfect = −766.9877 − (−765.2465) = −1.741 eV.

With the second sampling of k the same atoms gave this.

```
   1 F= -.76708468E+03 E0= -.76703256E+03  d E =-.104250E+00
```

There the difference is −767.0326 − (−765.3543) = −1.678 eV, which is the one used, as that mesh is denser. The error bar is √(0.063² + 0.013²), which is rounded to 0.07 eV.

Against the pure elements, E_f = −1.678 − (−13.016) + (−11.032) = 0.31 ± 0.07 eV. It becomes 0.31 − (−0.84) + (0.02) = 1.16 eV when fixed by the rival phases.

### The Zn vacancy, on site Zn3

#### Charge 0

VASP printed this energy after each step of the relaxation, in eV, and then these last iterations.

```
   1 F= -.75642320E+03 E0= -.75637582E+03  d E =-.947688E-01
   1 F= -.75647853E+03 E0= -.75643140E+03  d E =-.756479E+03
   2 F= -.75634612E+03 E0= -.75630030E+03  d E =-.756346E+03
   3 F= -.75651235E+03 E0= -.75646598E+03  d E =-.756512E+03
   4 F= -.75651238E+03 E0= -.75646621E+03  d E =-.756512E+03
   5 F= -.75627360E+03 E0= -.75622823E+03  d E =-.756274E+03
   6 F= -.75650892E+03 E0= -.75646300E+03  d E =-.756509E+03
   7 F= -.75652011E+03 E0= -.75647434E+03  d E =-.756520E+03
   8 F= -.75652911E+03 E0= -.75648310E+03  d E =-.756529E+03
   9 F= -.75649532E+03 E0= -.75644905E+03  d E =-.756495E+03
  10 F= -.75652856E+03 E0= -.75648243E+03  d E =-.756529E+03
  11 F= -.75653160E+03 E0= -.75648532E+03  d E =-.756532E+03
  12 F= -.75648536E+03 E0= -.75643816E+03  d E =-.756485E+03
  13 F= -.75653041E+03 E0= -.75648379E+03  d E =-.756530E+03
  14 F= -.75653424E+03 E0= -.75648765E+03  d E =-.756534E+03
  15 F= -.75644989E+03 E0= -.75640346E+03  d E =-.756450E+03
   1 F= -.75653429E+03 E0= -.75648772E+03  d E =-.931478E-01

       N       E                     dE             d eps       ncg     rms          rms(c)
...
DAV:  11    -0.756538960131E+03   -0.49176E-02   -0.46999E-02 10593   0.932E-01    0.763E-01
DAV:  12    -0.756534759290E+03    0.42008E-02   -0.19923E-02 10530   0.591E-01    0.337E-01
DAV:  13    -0.756534769782E+03   -0.10492E-04   -0.15212E-02 11601   0.673E-01    0.294E-01
DAV:  14    -0.756534608202E+03    0.16158E-03   -0.51760E-03 10404   0.314E-01    0.182E-01
DAV:  15    -0.756534272477E+03    0.33573E-03   -0.15454E-03  7641   0.232E-01    0.613E-02
DAV:  16    -0.756534289371E+03   -0.16894E-04   -0.94507E-04  7146   0.111E-01
   1 F= -.75653429E+03 E0= -.75648772E+03  d E =-.931478E-01

  free  energy   TOTEN  =      -756.53428937 eV
  energy  without entropy=     -756.44114157  energy(sigma->0) =     -756.48771547
```

It started from PET-MAD's structure, slightly shaken. In 17 steps F fell by 0.11 eV, E0 ended at −756.4877 eV, and the largest force ended at 0.047 eV/Å. The relaxation and the second sampling of k took 80 min of wall time on 60 CPU cores.

Its atoms are Co 1 to 6, Zn 7 to 23 and Ga 24 to 71. These are the relaxed atoms nearest to the defect, and any others that moved far.

| Atom | From the defect (Å) | Offset x, y, z (Å) | Moved (Å) |
|---|---|---|---|
| Ga42 | 2.13 | 1.13 1.80 0.12 | 0.49 |
| Ga24 | 2.30 | −1.65 1.59 0.12 | 0.27 |
| Ga29 | 2.30 | 0.99 −1.64 −1.28 | 0.20 |
| Zn9 | 2.34 | −0.20 1.18 −2.01 | 0.51 |
| Ga31 | 2.42 | −1.53 −1.35 −1.31 | 0.20 |
| Ga41 | 2.47 | 1.02 0.19 2.24 | 0.10 |
| Zn8 | 2.68 | −1.46 0.11 2.25 | 0.08 |
| Zn16 | 2.92 | 2.59 0.35 −1.30 | 0.10 |
| Zn12 | 3.18 | 2.80 −1.32 0.74 | 0.11 |
| Zn7 | 3.59 | −3.24 −1.32 0.79 | 0.12 |
| Ga38 | 3.61 | 1.00 −2.64 2.24 | 0.09 |
| Zn10 | 3.70 | −3.47 0.30 −1.24 | 0.07 |
| Ga58 | 3.86 | −1.54 −3.54 0.07 | 0.10 |
| Ga39 | 3.86 | −1.48 −2.61 2.44 | 0.04 |

E_defect − E_perfect = −756.4877 − (−765.2465) = 8.759 eV.

With the second sampling of k the same atoms gave this.

```
   1 F= -.75663784E+03 E0= -.75659323E+03  d E =-.892134E-01
```

There the difference is −756.5932 − (−765.3543) = 8.761 eV, which is the one used, as that mesh is denser. The error bar is √(0.002² + 0.006²), which is rounded to 0.01 eV.

Against the pure elements, E_f = 8.761 + (−8.558) = 0.20 ± 0.01 eV. It becomes 0.20 + (0.02) = 0.22 eV when fixed by the rival phases.

### The Zn-on-Co antisite, on site Co1

#### Charge 0

VASP printed this energy after each step of the relaxation, in eV, and then these last iterations.

```
   1 F= -.75834878E+03 E0= -.75830730E+03  d E =-.829584E-01
   1 F= -.75840067E+03 E0= -.75835996E+03  d E =-.758401E+03
   2 F= -.75842772E+03 E0= -.75838807E+03  d E =-.758428E+03
   3 F= -.75843419E+03 E0= -.75839475E+03  d E =-.758434E+03
   4 F= -.75841812E+03 E0= -.75837971E+03  d E =-.758418E+03
   5 F= -.75844097E+03 E0= -.75840192E+03  d E =-.758441E+03
   6 F= -.75844404E+03 E0= -.75840495E+03  d E =-.758444E+03
   7 F= -.75844582E+03 E0= -.75840684E+03  d E =-.758446E+03
   8 F= -.75844013E+03 E0= -.75840130E+03  d E =-.758440E+03
   9 F= -.75844785E+03 E0= -.75840907E+03  d E =-.758448E+03
  10 F= -.75844860E+03 E0= -.75840976E+03  d E =-.758449E+03
   1 F= -.75844980E+03 E0= -.75841103E+03  d E =-.775384E-01

       N       E                     dE             d eps       ncg     rms          rms(c)
...
DAV:   4    -0.758449965376E+03    0.17000E-02   -0.22390E-02 11160   0.106E+00    0.439E-01
DAV:   5    -0.758450201023E+03   -0.23565E-03   -0.14345E-02 11061   0.558E-01    0.340E-01
DAV:   6    -0.758449701678E+03    0.49934E-03   -0.42883E-03 10359   0.355E-01    0.843E-02
DAV:   7    -0.758450004266E+03   -0.30259E-03   -0.14238E-03  7929   0.209E-01    0.176E-01
DAV:   8    -0.758449770508E+03    0.23376E-03   -0.85086E-04  6615   0.152E-01    0.267E-02
DAV:   9    -0.758449795415E+03   -0.24907E-04   -0.31527E-04  6201   0.120E-01
   1 F= -.75844980E+03 E0= -.75841103E+03  d E =-.775384E-01

  free  energy   TOTEN  =      -758.44979541 eV
  energy  without entropy=     -758.37225704  energy(sigma->0) =     -758.41102623
```

It started from PET-MAD's structure, slightly shaken. In 12 steps F fell by 0.10 eV, E0 ended at −758.4110 eV, and the largest force ended at 0.017 eV/Å. The relaxation and the second sampling of k took 27 min of wall time on 60 CPU cores.

Its atoms are Co 1 to 5, Zn 6 to 24 and Ga 25 to 72. These are the relaxed atoms nearest to the defect, and any others that moved far.

| Atom | From the defect (Å) | Offset x, y, z (Å) | Moved (Å) |
|---|---|---|---|
| Zn6 (the defect's) | 0.00 | 0.00 0.00 0.00 | 0.16 |
| Ga31 | 2.51 | −1.94 1.46 0.64 | 0.08 |
| Ga29 | 2.52 | 1.73 −1.60 0.90 | 0.22 |
| Ga44 | 2.53 | 1.76 1.58 0.89 | 0.13 |
| Ga38 | 2.53 | −1.45 0.13 −2.07 | 0.24 |
| Ga52 | 2.54 | 1.23 0.24 −2.20 | 0.42 |
| Ga37 | 2.56 | −0.29 −2.44 −0.74 | 0.21 |
| Zn12 | 2.57 | −1.92 −1.34 1.04 | 0.06 |
| Zn10 | 2.59 | −0.01 0.42 2.56 | 0.26 |
| Ga33 | 2.81 | −0.01 2.73 −0.68 | 0.18 |
| Ga46 | 4.27 | −1.84 2.40 3.01 | 0.02 |
| Zn17 | 4.36 | 2.74 −1.18 3.18 | 0.02 |
| Ga66 | 4.37 | 0.18 −3.17 −3.00 | 0.07 |
| Ga65 | 4.43 | 3.01 −3.15 −0.79 | 0.06 |

E_defect − E_perfect = −758.4110 − (−765.2465) = 6.835 eV.

With the second sampling of k the same atoms gave this.

```
   1 F= -.75859388E+03 E0= -.75854773E+03  d E =-.923065E-01
```

There the difference is −758.5477 − (−765.3543) = 6.807 eV, which is the one used, as that mesh is denser. The error bar is √(0.029² + 0.001²), which is rounded to 0.03 eV.

Against the pure elements, E_f = 6.807 + (−13.016) − (−8.558) = 2.35 ± 0.03 eV. It becomes 2.35 + (−0.84) − (0.02) = 1.49 eV when fixed by the rival phases.

### The Zn-on-Ga antisite, on site Ga3

#### Charge 0

VASP printed this energy after each step of the relaxation, in eV, and then these last iterations.

```
   1 F= -.76271005E+03 E0= -.76266697E+03  d E =-.861497E-01
   1 F= -.76274663E+03 E0= -.76270383E+03  d E =-.762747E+03
   2 F= -.76276274E+03 E0= -.76272032E+03  d E =-.762763E+03
   3 F= -.76276629E+03 E0= -.76272399E+03  d E =-.762766E+03
   4 F= -.76276789E+03 E0= -.76272559E+03  d E =-.762768E+03
   5 F= -.76277042E+03 E0= -.76272802E+03  d E =-.762770E+03
   6 F= -.76277049E+03 E0= -.76272793E+03  d E =-.762770E+03
   7 F= -.76277231E+03 E0= -.76272981E+03  d E =-.762772E+03
   8 F= -.76277238E+03 E0= -.76272995E+03  d E =-.762772E+03
   1 F= -.76277345E+03 E0= -.76273104E+03  d E =-.848302E-01

       N       E                     dE             d eps       ncg     rms          rms(c)
...
DAV:   2    -0.762778636436E+03   -0.52275E-02   -0.81250E-02 10878   0.275E+00    0.965E-01
DAV:   3    -0.762774113914E+03    0.45225E-02   -0.44412E-02 10383   0.110E+00    0.479E-01
DAV:   4    -0.762773206458E+03    0.90746E-03   -0.99062E-03 10257   0.694E-01    0.243E-01
DAV:   5    -0.762773733944E+03   -0.52749E-03   -0.66083E-03 10374   0.345E-01    0.265E-01
DAV:   6    -0.762773463424E+03    0.27052E-03   -0.27180E-03  7113   0.283E-01    0.120E-01
DAV:   7    -0.762773454365E+03    0.90588E-05   -0.11342E-03  6804   0.136E-01
   1 F= -.76277345E+03 E0= -.76273104E+03  d E =-.848302E-01

  free  energy   TOTEN  =      -762.77345436 eV
  energy  without entropy=     -762.68862416  energy(sigma->0) =     -762.73103926
```

It started from PET-MAD's structure, slightly shaken. In 10 steps F fell by 0.06 eV, E0 ended at −762.7310 eV, and the largest force ended at 0.024 eV/Å. The relaxation and the second sampling of k took 61 min of wall time on 60 CPU cores.

Its atoms are Co 1 to 6, Zn 7 to 25 and Ga 26 to 72. These are the relaxed atoms nearest to the defect, and any others that moved far.

| Atom | From the defect (Å) | Offset x, y, z (Å) | Moved (Å) |
|---|---|---|---|
| Zn13 (the defect's) | 0.00 | 0.00 0.00 0.00 | 0.05 |
| Zn11 | 2.48 | 1.05 −1.75 −1.42 | 0.07 |
| Ga56 | 2.52 | 0.10 0.98 2.31 | 0.03 |
| Zn22 | 2.55 | −1.47 −2.08 −0.15 | 0.01 |
| Ga48 | 2.56 | −0.09 2.10 −1.46 | 0.01 |
| Ga26 | 2.71 | 2.69 −0.33 −0.06 | 0.07 |
| Zn23 | 2.75 | −1.66 −0.40 −2.16 | 0.06 |
| Zn14 | 2.76 | −1.67 2.11 0.62 | 0.08 |
| Ga27 | 2.84 | −0.38 −1.79 2.17 | 0.07 |
| Ga57 | 3.34 | −3.33 −0.32 −0.07 | 0.01 |
| Ga55 | 3.51 | 2.58 0.94 2.18 | 0.02 |
| Ga46 | 3.51 | 2.61 1.79 −1.53 | 0.01 |
| Zn7 | 3.72 | 1.30 −3.43 0.63 | 0.07 |
| Ga28 | 3.81 | 0.07 0.85 −3.71 | 0.02 |

E_defect − E_perfect = −762.7310 − (−765.2465) = 2.515 eV.

With the second sampling of k the same atoms gave this.

```
   1 F= -.76287158E+03 E0= -.76283034E+03  d E =-.824898E-01
```

There the difference is −762.8303 − (−765.3543) = 2.524 eV, which is the one used, as that mesh is denser. The error bar is √(0.009² + 0.000²), which is rounded to 0.01 eV.

Against the pure elements, E_f = 2.524 − (−8.558) + (−11.032) = 0.05 ± 0.01 eV. It becomes 0.05 − (0.02) + (0.02) = 0.05 eV when fixed by the rival phases.

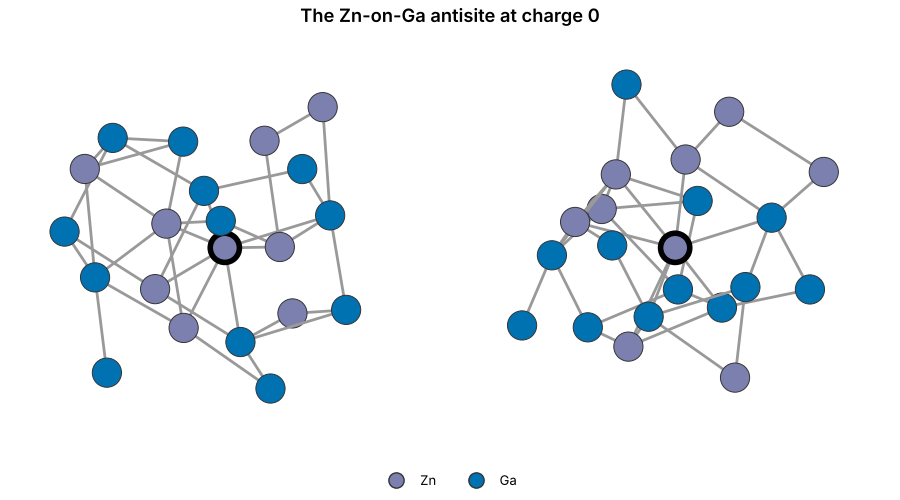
The relaxed atoms within 4.2 Å of the Zn-on-Ga antisite at charge 0, in two views. The defect's own atom has a thick black ring. No atom here has moved over 0.1 Å.

### The Ga vacancy, on site Ga1

#### Charge 0

VASP printed this energy after each step of the relaxation, in eV, and then these last iterations.

```
   1 F= -.75376865E+03 E0= -.75372381E+03  d E =-.896780E-01
   1 F= -.75382396E+03 E0= -.75377956E+03  d E =-.753824E+03
   2 F= -.75385243E+03 E0= -.75380846E+03  d E =-.753852E+03
   3 F= -.75386045E+03 E0= -.75381630E+03  d E =-.753860E+03
   4 F= -.75386606E+03 E0= -.75382150E+03  d E =-.753866E+03
   5 F= -.75386978E+03 E0= -.75382524E+03  d E =-.753870E+03
   6 F= -.75385760E+03 E0= -.75381266E+03  d E =-.753858E+03
   7 F= -.75387486E+03 E0= -.75383014E+03  d E =-.753875E+03
   8 F= -.75387770E+03 E0= -.75383296E+03  d E =-.753878E+03
   9 F= -.75387359E+03 E0= -.75382876E+03  d E =-.753874E+03
  10 F= -.75387904E+03 E0= -.75383425E+03  d E =-.753879E+03
  11 F= -.75387338E+03 E0= -.75382866E+03  d E =-.753873E+03
  12 F= -.75388173E+03 E0= -.75383700E+03  d E =-.753882E+03
   1 F= -.75388250E+03 E0= -.75383779E+03  d E =-.894144E-01

       N       E                     dE             d eps       ncg     rms          rms(c)
...
DAV:   3    -0.753882541622E+03    0.12546E-01   -0.62764E-02 10314   0.141E+00    0.474E-01
DAV:   4    -0.753882191349E+03    0.35027E-03   -0.15470E-02 10935   0.771E-01    0.245E-01
DAV:   5    -0.753883167509E+03   -0.97616E-03   -0.82196E-03 10494   0.412E-01    0.329E-01
DAV:   6    -0.753882449131E+03    0.71838E-03   -0.27613E-03  7542   0.329E-01    0.122E-01
DAV:   7    -0.753882626406E+03   -0.17727E-03   -0.17671E-03  9144   0.190E-01    0.146E-01
DAV:   8    -0.753882496514E+03    0.12989E-03   -0.63721E-04  6570   0.130E-01
   1 F= -.75388250E+03 E0= -.75383779E+03  d E =-.894144E-01

  free  energy   TOTEN  =      -753.88249651 eV
  energy  without entropy=     -753.79308207  energy(sigma->0) =     -753.83778929
```

It started from PET-MAD's structure, slightly shaken. In 14 steps F fell by 0.11 eV, E0 ended at −753.8378 eV, and the largest force ended at 0.032 eV/Å. The relaxation and the second sampling of k took 57 min of wall time on 60 CPU cores.

Its atoms are Co 1 to 6, Zn 7 to 24 and Ga 25 to 71. These are the relaxed atoms nearest to the defect, and any others that moved far.

| Atom | From the defect (Å) | Offset x, y, z (Å) | Moved (Å) |
|---|---|---|---|
| Ga45 | 1.54 | −0.23 1.33 −0.75 | 1.07 |
| Zn11 | 2.06 | −1.13 −1.24 −1.20 | 0.62 |
| Zn9 | 2.30 | 1.54 −1.70 −0.09 | 0.32 |
| Ga54 | 2.39 | −0.14 1.26 2.02 | 0.23 |
| Zn10 | 2.65 | 1.62 −0.12 −2.09 | 0.05 |
| Ga26 | 2.68 | −2.67 0.26 0.07 | 0.06 |
| Zn8 | 2.77 | 0.39 −1.68 2.17 | 0.10 |
| Zn19 | 3.16 | 1.73 2.55 0.70 | 0.13 |
| Ga42 | 3.28 | 3.27 0.24 −0.01 | 0.15 |
| Zn7 | 3.44 | −1.37 −3.07 0.72 | 0.13 |
| Ga31 | 3.71 | 0.21 −3.39 −1.48 | 0.16 |
| Ga30 | 3.73 | −0.13 1.20 −3.53 | 0.30 |
| Ga55 | 3.79 | −2.63 1.32 2.39 | 0.01 |
| Zn12 | 3.93 | −0.18 −1.61 −3.58 | 0.08 |

E_defect − E_perfect = −753.8378 − (−765.2465) = 11.409 eV.

With the second sampling of k the same atoms gave this.

```
   1 F= -.75397085E+03 E0= -.75393041E+03  d E =-.808840E-01
```

There the difference is −753.9304 − (−765.3543) = 11.424 eV, which is the one used, as that mesh is denser. The error bar is √(0.015² + 0.001²), which is rounded to 0.02 eV.

Against the pure elements, E_f = 11.424 + (−11.032) = 0.39 ± 0.02 eV. It becomes 0.39 + (0.02) = 0.41 eV when fixed by the rival phases.

### The Ga-on-Co antisite, on site Co1

#### Charge 0

VASP printed this energy after each step of the relaxation, in eV, and then these last iterations.

```
   1 F= -.76030216E+03 E0= -.76025389E+03  d E =-.965478E-01
   1 F= -.76038280E+03 E0= -.76033543E+03  d E =-.760383E+03
   2 F= -.76043403E+03 E0= -.76038882E+03  d E =-.760434E+03
   3 F= -.76044480E+03 E0= -.76039973E+03  d E =-.760445E+03
   4 F= -.76044434E+03 E0= -.76040133E+03  d E =-.760444E+03
   5 F= -.76046938E+03 E0= -.76042562E+03  d E =-.760469E+03
   6 F= -.76047763E+03 E0= -.76043406E+03  d E =-.760478E+03
   7 F= -.76047863E+03 E0= -.76043571E+03  d E =-.760479E+03
   8 F= -.76048685E+03 E0= -.76044369E+03  d E =-.760487E+03
   9 F= -.76048957E+03 E0= -.76044652E+03  d E =-.760490E+03
  10 F= -.76049108E+03 E0= -.76044815E+03  d E =-.760491E+03
  11 F= -.76049220E+03 E0= -.76044924E+03  d E =-.760492E+03
   1 F= -.76049303E+03 E0= -.76045007E+03  d E =-.859354E-01

       N       E                     dE             d eps       ncg     rms          rms(c)
...
DAV:   3    -0.760490415420E+03    0.49306E-01   -0.11912E-01 10458   0.197E+00    0.469E-01
DAV:   4    -0.760496689318E+03   -0.62739E-02   -0.55715E-02 11331   0.109E+00    0.723E-01
DAV:   5    -0.760492627800E+03    0.40615E-02   -0.15609E-02 10575   0.547E-01    0.230E-01
DAV:   6    -0.760493371533E+03   -0.74373E-03   -0.60279E-03  9414   0.529E-01    0.265E-01
DAV:   7    -0.760493111885E+03    0.25965E-03   -0.31795E-03  9441   0.237E-01    0.150E-01
DAV:   8    -0.760493034239E+03    0.77647E-04   -0.10404E-03  6516   0.244E-01
   1 F= -.76049303E+03 E0= -.76045007E+03  d E =-.859354E-01

  free  energy   TOTEN  =      -760.49303424 eV
  energy  without entropy=     -760.40709882  energy(sigma->0) =     -760.45006653
```

It started from PET-MAD's structure, slightly shaken. In 13 steps F fell by 0.19 eV, E0 ended at −760.4501 eV, and the largest force ended at 0.023 eV/Å. The relaxation and the second sampling of k took 71 min of wall time on 60 CPU cores.

Its atoms are Co 1 to 5, Zn 6 to 23 and Ga 24 to 72. These are the relaxed atoms nearest to the defect, and any others that moved far.

| Atom | From the defect (Å) | Offset x, y, z (Å) | Moved (Å) |
|---|---|---|---|
| Ga24 (the defect's) | 0.00 | 0.00 0.00 0.00 | 0.30 |
| Ga29 | 2.53 | 1.69 −1.69 0.83 | 0.37 |
| Ga44 | 2.53 | 1.65 1.72 0.86 | 0.23 |
| Ga31 | 2.57 | −2.05 1.49 0.46 | 0.17 |
| Ga37 | 2.58 | −0.42 −2.41 −0.81 | 0.24 |
| Zn9 | 2.59 | −0.12 0.59 2.52 | 0.38 |
| Zn11 | 2.61 | −2.02 −1.31 1.00 | 0.10 |
| Ga52 | 2.65 | 0.99 0.20 −2.45 | 0.61 |
| Ga38 | 2.67 | −1.54 0.33 −2.16 | 0.30 |
| Ga33 | 2.93 | −0.12 2.82 −0.79 | 0.22 |
| Zn16 | 4.23 | 2.67 −1.12 3.09 | 0.06 |
| Ga46 | 4.26 | −2.00 2.45 2.86 | 0.10 |
| Ga47 | 4.38 | 4.08 1.47 0.61 | 0.01 |
| Ga66 | 4.38 | 0.11 −3.11 −3.08 | 0.10 |

E_defect − E_perfect = −760.4501 − (−765.2465) = 4.796 eV.

With the second sampling of k the same atoms gave this.

```
   1 F= -.76063117E+03 E0= -.76058431E+03  d E =-.937164E-01
```

There the difference is −760.5843 − (−765.3543) = 4.770 eV, which is the one used, as that mesh is denser. The error bar is √(0.026² + 0.001²), which is rounded to 0.03 eV.

Against the pure elements, E_f = 4.770 + (−13.016) − (−11.032) = 2.79 ± 0.03 eV. It becomes 2.79 + (−0.84) − (0.02) = 1.93 eV when fixed by the rival phases.

### The Ga-on-Zn antisite, on site Zn2

#### Charge 0

VASP printed this energy after each step of the relaxation, in eV, and then these last iterations.

```
   1 F= -.76769464E+03 E0= -.76765373E+03  d E =-.818118E-01
   1 F= -.76773513E+03 E0= -.76769432E+03  d E =-.767735E+03
   2 F= -.76774869E+03 E0= -.76770793E+03  d E =-.767749E+03
   3 F= -.76775114E+03 E0= -.76771044E+03  d E =-.767751E+03
   4 F= -.76773101E+03 E0= -.76769075E+03  d E =-.767731E+03
   5 F= -.76775276E+03 E0= -.76771223E+03  d E =-.767753E+03
   1 F= -.76775322E+03 E0= -.76771273E+03  d E =-.809778E-01

       N       E                     dE             d eps       ncg     rms          rms(c)
...
DAV:   2    -0.767757105995E+03   -0.35826E-02   -0.64735E-02 10644   0.236E+00    0.832E-01
DAV:   3    -0.767753756451E+03    0.33495E-02   -0.33045E-02 10488   0.966E-01    0.413E-01
DAV:   4    -0.767752929558E+03    0.82689E-03   -0.72874E-03 10236   0.601E-01    0.196E-01
DAV:   5    -0.767753541720E+03   -0.61216E-03   -0.56958E-03 10518   0.320E-01    0.262E-01
DAV:   6    -0.767753190669E+03    0.35105E-03   -0.22890E-03  7089   0.250E-01    0.952E-02
DAV:   7    -0.767753218827E+03   -0.28157E-04   -0.84605E-04  6810   0.115E-01
   1 F= -.76775322E+03 E0= -.76771273E+03  d E =-.809778E-01

  free  energy   TOTEN  =      -767.75321883 eV
  energy  without entropy=     -767.67224098  energy(sigma->0) =     -767.71272990
```

It started from PET-MAD's structure, slightly shaken. In 7 steps F fell by 0.06 eV, E0 ended at −767.7127 eV, and the largest force ended at 0.030 eV/Å. The relaxation and the second sampling of k took 29 min of wall time on 60 CPU cores.

Its atoms are Co 1 to 6, Zn 7 to 23 and Ga 24 to 72. These are the relaxed atoms nearest to the defect, and any others that moved far.

| Atom | From the defect (Å) | Offset x, y, z (Å) | Moved (Å) |
|---|---|---|---|
| Ga24 (the defect's) | 0.00 | 0.00 0.00 0.00 | 0.03 |
| Co2 | 2.50 | −1.78 −1.37 1.10 | 0.05 |
| Ga42 | 2.58 | 2.57 0.09 0.15 | 0.02 |
| Ga34 | 2.64 | −1.68 0.94 1.80 | 0.09 |
| Zn8 | 2.66 | 1.48 −0.13 −2.21 | 0.04 |
| Ga25 | 2.68 | −0.40 1.62 −2.09 | 0.03 |
| Ga67 | 2.79 | 1.21 1.81 1.74 | 0.03 |
| Ga40 | 2.81 | 0.03 −2.79 0.29 | 0.06 |
| Zn7 | 2.85 | −1.86 −1.62 −1.43 | 0.09 |
| Ga55 | 2.95 | −0.55 2.89 0.16 | 0.03 |
| Ga38 | 3.23 | −0.28 −1.44 2.88 | 0.01 |
| Ga26 | 3.57 | −3.56 0.07 0.14 | 0.05 |
| Ga39 | 3.76 | 2.50 −2.81 0.16 | 0.01 |
| Ga32 | 3.87 | −0.18 −1.64 −3.50 | 0.01 |

E_defect − E_perfect = −767.7127 − (−765.2465) = −2.466 eV.

With the second sampling of k the same atoms gave this.

```
   1 F= -.76786276E+03 E0= -.76782014E+03  d E =-.852386E-01
```

There the difference is −767.8201 − (−765.3543) = −2.466 eV, which is the one used, as that mesh is denser. The error bar is √(0.000² + 0.000²), which is rounded to 0.01 eV.

Against the pure elements, E_f = −2.466 + (−8.558) − (−11.032) = 0.01 ± 0.01 eV. It becomes 0.01 + (0.02) − (0.02) = 0.01 eV when fixed by the rival phases.

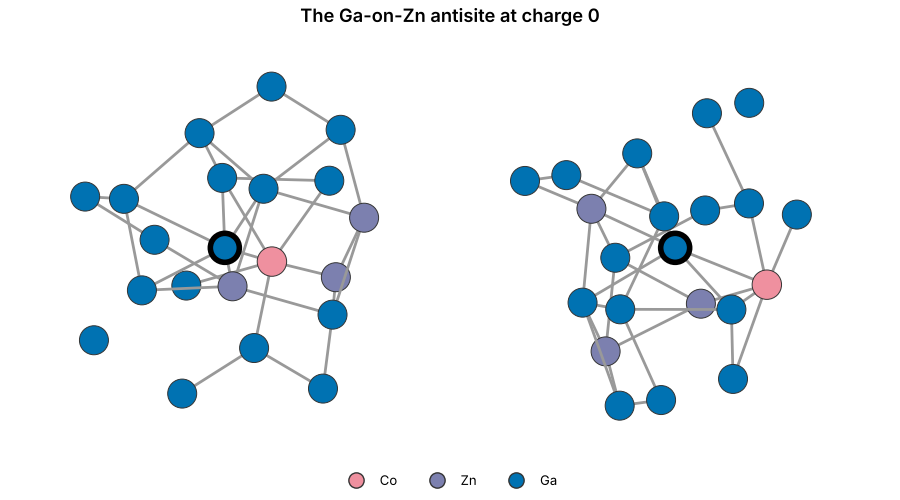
The relaxed atoms within 4.3 Å of the Ga-on-Zn antisite at charge 0, in two views. The defect's own atom has a thick black ring. No atom here has moved over 0.1 Å.

## All the formation energies

| Defect | fixed by the rival phases (eV) | Error bar (eV) |
|---|---|---|
| Co vacancy | 1.04 | 0.02 |
| Co-on-Zn antisite | 0.79 | 0.05 |
| Co-on-Ga antisite | 1.16 | 0.07 |
| Zn vacancy | 0.22 | 0.01 |
| Zn-on-Co antisite | 1.49 | 0.03 |
| Zn-on-Ga antisite | 0.05 | 0.01 |
| Ga vacancy | 0.41 | 0.02 |
| Ga-on-Co antisite | 1.93 | 0.03 |
| Ga-on-Zn antisite | 0.01 | 0.01 |

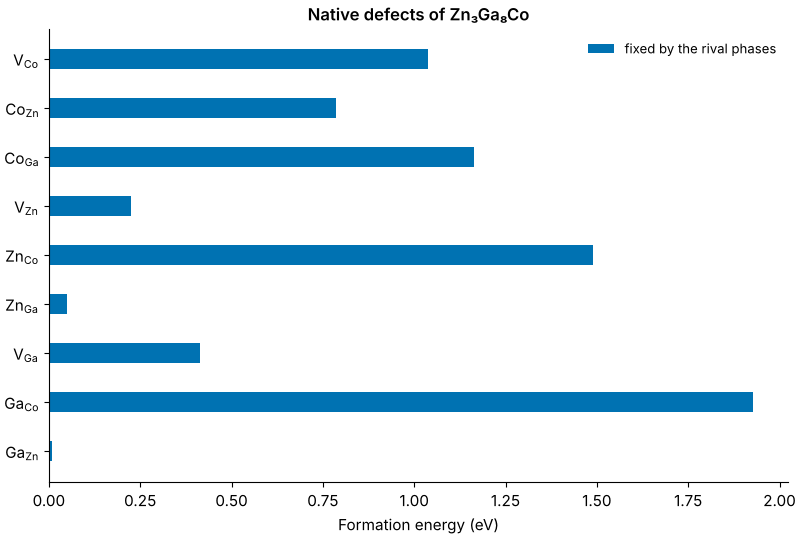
Each defect's formation energy at the chemical potentials that the rival phases calculated here fix. V is a vacancy. A pair of elements is an atom of the first on a site of the second.

## Disorder that keeps the composition

A set of defects that keeps the composition has an energy that depends on no chemical potential. Its members are far apart. In its error bar their changes with k add with their signs.

| Set | Defects | Their E_f against the pure elements (eV) | Sum (eV) | For each defect (eV) |
|---|---|---|---|---|
| Zn–Ga exchange | Zn-on-Ga antisite, Ga-on-Zn antisite | (0.05) + (0.01) | 0.06 ± 0.01 | 0.03 |
| Schottky set | Co vacancy, 8 × Ga vacancy, 3 × Zn vacancy | (1.88) + 8 × (0.39) + 3 × (0.20), with 12 atoms returned to the crystal at −0.050 each | 5.02 ± 0.12 | 0.42 |
| Co–Zn exchange | Co-on-Zn antisite, Zn-on-Co antisite | (−0.07) + (2.35) | 2.28 ± 0.03 | 1.14 |
| Co–Ga exchange | Co-on-Ga antisite, Ga-on-Co antisite | (0.31) + (2.79) | 3.09 ± 0.04 | 1.55 |

## Limits

The supercell has 72 atoms, and no larger one was tried. Each kind was calculated on one site, from one start. Clusters and impurities are left out, so the cheapest defect is only that among defects of single atoms. In 1 of the states that count the energy had nearly stopped falling, but a force of over 0.1 eV/Å was left. The error bars cover the k-points, and the unfinished relaxation, and leave out the cell's size, the functional and any lower minimum that no start found. Only one of the polymorph's orderings was used, and it stands for orderings with 2% of the weight at 300 K.
